# The melt: density, structure, diffusion, conductivity and viscosity: Ce3Tl2Zn2O9, polymorph S1

The nominal charges in Ce3Tl2Zn2O9 are Ce +4, Tl +1, Zn +2 and O -2.

Classical molecular dynamics of the melt in a learned interatomic potential, with diffusion from mean squared displacements and viscosity from the Green–Kubo relation. A melt has no memory of a polymorph, so this holds for the composition. The box holds 256 atoms for 82 ps, so the melt cannot part into two liquids or lose a gas as a real one might, and diffusion in so small a box is somewhat too slow. The nuclei are classical, and the potential has no explicit electrons.

A box of 256 atoms was melted at 2640 K and drawn out into a cube. Copies were run at 1.05, 1.2 and 1.35 times 1760 K, a working value that was set from the runs on polymorph S1 and is not a melting point. Each settled for 12 ps and was measured for 20 ps at zero pressure, and then ran for 50 ps at its mean volume with a weak thermostat. The time step was 2 fs.

A run is left out if it swelled to over 2.5 times the volume of the crystal at rest, as when something boils off, or if its volume drifted steadily by over 6% from the first three tenths of the measured stretch to the last three. So is any run hotter than one that swelled.

| T (K) | Volume over the crystal's | Drift (%) | Kept |
| --- | --- | --- | --- |
| 1850 | 1.19 ± 0.01 | 0.4 | yes |
| 2110 | 1.24 ± 0.02 | -4.1 | yes |
| 2380 | 1.27 ± 0.01 | -1.7 | yes |

At 2110 K the volume still changed by over 3%, so the values there are rough.

## Density and heat capacity

The enthalpy is measured from the crystal at rest, whose volume is 14.96 Å³ per atom. Errors are from five blocks, and are doubled, since a melt's blocks are correlated. The density is 1.66054 × 68.991/V, where 68.991 is the mean atomic mass.

| T set (K) | T found (K) | Enthalpy (meV/atom) | V (Å³/atom) | Density (g/cm³) |
| --- | --- | --- | --- | --- |
| 1850 | 1856 | 697.9 ± 6.0 | 17.81 ± 0.18 | 6.431 ± 0.064 |
| 2110 | 2095 | 793.2 ± 14.6 | 18.47 ± 0.37 | 6.201 ± 0.123 |
| 2380 | 2328 | 887.9 ± 6.4 | 19.06 ± 0.17 | 6.012 ± 0.054 |

A melt that is still settling, or boiling, shows a drift. These are successive tenths of each measured stretch, as the enthalpy and V.

| Tenth | 1850 K | 2110 K | 2380 K |
| --- | --- | --- | --- |
| 1 | 695.6, 18.07 | 814.4, 18.87 | 874.8, 19.04 |
| 2 | 713.7, 17.91 | 826.5, 18.96 | 905.2, 19.57 |
| 3 | 702.7, 17.57 | 810.0, 18.84 | 892.4, 19.26 |
| 4 | 706.0, 17.39 | 772.9, 18.96 | 883.3, 18.56 |
| 5 | 703.8, 17.77 | 790.9, 18.61 | 869.5, 18.52 |
| 6 | 691.5, 17.88 | 788.9, 18.08 | 895.4, 19.16 |
| 7 | 679.5, 17.78 | 778.3, 18.09 | 913.4, 19.55 |
| 8 | 707.5, 18.10 | 775.4, 18.02 | 883.8, 18.81 |
| 9 | 675.4, 17.96 | 800.4, 18.23 | 877.8, 18.63 |
| 10 | 703.5, 17.70 | 774.0, 18.08 | 883.2, 19.46 |

A straight line's slope is Σ (T − T̄) y / Σ (T − T̄)², with the temperatures found, and its error is from the points' errors or their scatter, whichever is larger. With y = ln V the expansion is 15.92/111398 = 143 ± 28 × 10⁻⁶/K, and with y the enthalpy the heat capacity is 44824/111398 = 0.4024 meV/K per atom, or 4.67 ± 0.21 k.

## Structure

g(r) is the density of one element's atoms at a distance r from another's, over their mean density. It was gathered in steps of 0.05 Å, and is printed in steps of 0.1 Å from the first that isn't empty.

At 1850 K:

| r (Å) | O–O | O–Zn | O–Ce | O–Tl | Zn–Zn | Zn–Ce | Zn–Tl | Ce–Ce | Ce–Tl | Tl–Tl |
| --- | --- | --- | --- | --- | --- | --- | --- | --- | --- | --- |
| 1.55 | 0 | 0.01 | 0 | 0 | 0 | 0 | 0 | 0 | 0 | 0 |
| 1.65 | 0 | 0.28 | 0 | 0 | 0 | 0 | 0 | 0 | 0 | 0 |
| 1.75 | 0 | 2.17 | 0.03 | 0 | 0 | 0 | 0 | 0 | 0 | 0 |
| 1.85 | 0 | 4.91 | 0.48 | 0 | 0 | 0 | 0 | 0 | 0 | 0 |
| 1.95 | 0 | 5.50 | 1.83 | 0.05 | 0 | 0 | 0 | 0 | 0 | 0 |
| 2.05 | 0 | 4.06 | 3.96 | 0.28 | 0 | 0 | 0 | 0 | 0 | 0 |
| 2.15 | 0.01 | 2.70 | 4.99 | 0.74 | 0 | 0 | 0 | 0 | 0 | 0 |
| 2.25 | 0.04 | 1.60 | 4.92 | 1.14 | 0.03 | 0 | 0.01 | 0 | 0 | 0 |
| 2.35 | 0.16 | 1.03 | 4.05 | 1.33 | 0.14 | 0 | 0.02 | 0 | 0 | 0 |
| 2.45 | 0.44 | 0.75 | 2.92 | 1.33 | 0.39 | 0 | 0.03 | 0 | 0 | 0 |
| 2.55 | 0.83 | 0.56 | 1.97 | 1.26 | 0.83 | 0.01 | 0.15 | 0 | 0 | 0.01 |
| 2.65 | 1.27 | 0.48 | 1.37 | 1.19 | 1.16 | 0.05 | 0.25 | 0 | 0 | 0.07 |
| 2.75 | 1.67 | 0.47 | 0.94 | 1.01 | 1.55 | 0.19 | 0.47 | 0 | 0 | 0.28 |
| 2.85 | 1.93 | 0.42 | 0.68 | 0.92 | 1.91 | 0.55 | 0.71 | 0 | 0.03 | 0.65 |
| 2.95 | 2.09 | 0.47 | 0.56 | 0.88 | 2.08 | 1.02 | 1.00 | 0 | 0.05 | 0.98 |
| 3.05 | 2.07 | 0.47 | 0.43 | 0.79 | 2.10 | 1.76 | 1.17 | 0.02 | 0.15 | 1.57 |
| 3.15 | 1.94 | 0.52 | 0.38 | 0.79 | 2.14 | 2.32 | 1.35 | 0.13 | 0.33 | 2.12 |
| 3.25 | 1.86 | 0.55 | 0.36 | 0.70 | 2.03 | 2.51 | 1.53 | 0.43 | 0.50 | 2.20 |
| 3.35 | 1.63 | 0.61 | 0.36 | 0.70 | 1.78 | 2.58 | 1.62 | 1.07 | 0.74 | 2.36 |
| 3.45 | 1.50 | 0.66 | 0.36 | 0.71 | 1.66 | 2.56 | 1.59 | 1.87 | 0.99 | 2.62 |
| 3.55 | 1.35 | 0.74 | 0.39 | 0.67 | 1.49 | 2.48 | 1.51 | 2.54 | 1.11 | 2.39 |
| 3.65 | 1.20 | 0.80 | 0.44 | 0.72 | 1.19 | 2.30 | 1.38 | 3.02 | 1.35 | 2.31 |
| 3.75 | 1.04 | 0.86 | 0.54 | 0.71 | 1.09 | 2.14 | 1.42 | 3.30 | 1.44 | 2.18 |
| 3.85 | 0.97 | 0.92 | 0.61 | 0.74 | 0.82 | 1.87 | 1.23 | 3.08 | 1.39 | 2.02 |
| 3.95 | 0.90 | 1.01 | 0.71 | 0.71 | 0.81 | 1.58 | 1.18 | 2.73 | 1.42 | 1.93 |
| 4.05 | 0.86 | 1.07 | 0.82 | 0.72 | 0.65 | 1.33 | 1.12 | 2.44 | 1.41 | 1.89 |
| 4.15 | 0.86 | 1.19 | 0.90 | 0.72 | 0.63 | 1.12 | 0.99 | 2.05 | 1.23 | 1.63 |
| 4.25 | 0.85 | 1.21 | 1.04 | 0.77 | 0.57 | 0.88 | 0.94 | 1.65 | 1.13 | 1.52 |
| 4.35 | 0.82 | 1.30 | 1.16 | 0.82 | 0.51 | 0.75 | 0.84 | 1.49 | 1.03 | 1.38 |
| 4.45 | 0.84 | 1.32 | 1.25 | 0.84 | 0.51 | 0.64 | 0.77 | 1.16 | 0.95 | 1.32 |
| 4.55 | 0.83 | 1.38 | 1.35 | 0.87 | 0.51 | 0.55 | 0.79 | 0.99 | 0.89 | 1.19 |
| 4.65 | 0.80 | 1.31 | 1.43 | 0.91 | 0.54 | 0.55 | 0.77 | 0.81 | 0.82 | 1.11 |
| 4.75 | 0.77 | 1.31 | 1.46 | 0.96 | 0.57 | 0.55 | 0.68 | 0.66 | 0.79 | 1.07 |
| 4.85 | 0.78 | 1.26 | 1.50 | 0.99 | 0.66 | 0.51 | 0.74 | 0.57 | 0.75 | 1.13 |
| 4.95 | 0.82 | 1.22 | 1.46 | 1.03 | 0.68 | 0.52 | 0.69 | 0.49 | 0.72 | 1.02 |
| 5.05 | 0.86 | 1.14 | 1.41 | 1.05 | 0.69 | 0.57 | 0.69 | 0.46 | 0.66 | 0.89 |
| 5.15 | 0.89 | 1.10 | 1.35 | 1.05 | 0.85 | 0.64 | 0.75 | 0.46 | 0.67 | 0.85 |
| 5.25 | 0.94 | 1.08 | 1.27 | 1.07 | 0.82 | 0.68 | 0.79 | 0.46 | 0.65 | 0.87 |
| 5.35 | 1.01 | 1.04 | 1.22 | 1.07 | 0.97 | 0.74 | 0.82 | 0.50 | 0.69 | 0.93 |
| 5.45 | 1.03 | 0.98 | 1.13 | 1.07 | 1.05 | 0.82 | 0.86 | 0.52 | 0.68 | 0.97 |
| 5.55 | 1.12 | 0.94 | 1.06 | 1.08 | 1.06 | 0.92 | 0.88 | 0.61 | 0.69 | 0.93 |
| 5.65 | 1.14 | 0.92 | 1.02 | 1.08 | 1.05 | 0.95 | 0.86 | 0.69 | 0.72 | 0.91 |
| 5.75 | 1.16 | 0.89 | 0.98 | 1.03 | 1.13 | 1.07 | 0.92 | 0.70 | 0.77 | 0.99 |
| 5.85 | 1.18 | 0.88 | 0.94 | 1.02 | 1.14 | 1.13 | 0.94 | 0.80 | 0.79 | 0.98 |
| 5.95 | 1.17 | 0.87 | 0.90 | 1.00 | 1.17 | 1.15 | 0.95 | 0.95 | 0.83 | 0.97 |

At 2110 K:

| r (Å) | O–O | O–Zn | O–Ce | O–Tl | Zn–Zn | Zn–Ce | Zn–Tl | Ce–Ce | Ce–Tl | Tl–Tl |
| --- | --- | --- | --- | --- | --- | --- | --- | --- | --- | --- |
| 1.55 | 0 | 0.01 | 0 | 0 | 0 | 0 | 0 | 0 | 0 | 0 |
| 1.65 | 0 | 0.48 | 0 | 0 | 0 | 0 | 0 | 0 | 0 | 0 |
| 1.75 | 0 | 2.36 | 0.10 | 0 | 0 | 0 | 0 | 0 | 0 | 0 |
| 1.85 | 0 | 4.96 | 0.68 | 0.01 | 0 | 0 | 0 | 0 | 0 | 0 |
| 1.95 | 0 | 5.12 | 2.30 | 0.11 | 0 | 0 | 0 | 0 | 0 | 0 |
| 2.05 | 0 | 4.05 | 3.96 | 0.40 | 0 | 0 | 0 | 0 | 0 | 0 |
| 2.15 | 0.02 | 2.55 | 4.91 | 0.81 | 0.02 | 0 | 0 | 0 | 0 | 0 |
| 2.25 | 0.07 | 1.54 | 4.66 | 1.19 | 0.08 | 0 | 0.01 | 0 | 0 | 0 |
| 2.35 | 0.21 | 1.08 | 3.66 | 1.38 | 0.13 | 0 | 0.05 | 0 | 0 | 0 |
| 2.45 | 0.47 | 0.75 | 2.81 | 1.31 | 0.57 | 0 | 0.08 | 0 | 0 | 0 |
| 2.55 | 0.79 | 0.63 | 1.99 | 1.20 | 0.85 | 0.01 | 0.19 | 0 | 0 | 0.03 |
| 2.65 | 1.19 | 0.50 | 1.35 | 1.18 | 1.15 | 0.07 | 0.34 | 0 | 0 | 0.13 |
| 2.75 | 1.56 | 0.46 | 0.99 | 1.05 | 1.75 | 0.24 | 0.54 | 0 | 0.01 | 0.36 |
| 2.85 | 1.81 | 0.43 | 0.71 | 0.98 | 1.94 | 0.58 | 0.73 | 0 | 0.04 | 0.64 |
| 2.95 | 1.92 | 0.44 | 0.55 | 0.88 | 2.32 | 1.15 | 1.03 | 0.01 | 0.07 | 1.20 |
| 3.05 | 1.99 | 0.46 | 0.49 | 0.87 | 2.37 | 1.47 | 1.38 | 0.05 | 0.21 | 1.66 |
| 3.15 | 1.90 | 0.54 | 0.39 | 0.83 | 2.13 | 1.94 | 1.41 | 0.20 | 0.35 | 1.74 |
| 3.25 | 1.73 | 0.53 | 0.40 | 0.76 | 2.01 | 2.21 | 1.47 | 0.49 | 0.56 | 1.99 |
| 3.35 | 1.67 | 0.60 | 0.41 | 0.74 | 1.91 | 2.17 | 1.66 | 1.08 | 0.82 | 2.12 |
| 3.45 | 1.54 | 0.65 | 0.40 | 0.75 | 1.67 | 2.30 | 1.63 | 1.74 | 1.06 | 2.08 |
| 3.55 | 1.36 | 0.69 | 0.42 | 0.77 | 1.61 | 2.22 | 1.58 | 2.41 | 1.26 | 1.89 |
| 3.65 | 1.19 | 0.75 | 0.48 | 0.73 | 1.33 | 2.23 | 1.34 | 2.92 | 1.39 | 2.05 |
| 3.75 | 1.11 | 0.84 | 0.52 | 0.73 | 1.11 | 1.96 | 1.38 | 3.07 | 1.37 | 1.81 |
| 3.85 | 1.00 | 0.90 | 0.58 | 0.75 | 0.98 | 1.79 | 1.34 | 2.66 | 1.39 | 1.75 |
| 3.95 | 0.93 | 0.98 | 0.70 | 0.76 | 0.79 | 1.46 | 1.33 | 2.79 | 1.39 | 1.64 |
| 4.05 | 0.90 | 1.01 | 0.79 | 0.76 | 0.74 | 1.29 | 1.13 | 2.40 | 1.44 | 1.64 |
| 4.15 | 0.88 | 1.10 | 0.87 | 0.79 | 0.70 | 1.09 | 1.15 | 2.08 | 1.33 | 1.43 |
| 4.25 | 0.88 | 1.19 | 0.99 | 0.83 | 0.60 | 0.92 | 1.05 | 1.89 | 1.23 | 1.34 |
| 4.35 | 0.82 | 1.21 | 1.11 | 0.85 | 0.50 | 0.76 | 0.94 | 1.45 | 1.18 | 1.19 |
| 4.45 | 0.84 | 1.27 | 1.17 | 0.87 | 0.52 | 0.60 | 0.89 | 1.24 | 1.11 | 1.25 |
| 4.55 | 0.81 | 1.31 | 1.27 | 0.88 | 0.53 | 0.65 | 0.85 | 1.02 | 1.00 | 1.16 |
| 4.65 | 0.79 | 1.32 | 1.38 | 0.96 | 0.58 | 0.56 | 0.82 | 0.80 | 0.96 | 1.13 |
| 4.75 | 0.79 | 1.31 | 1.42 | 0.99 | 0.55 | 0.59 | 0.81 | 0.70 | 0.85 | 1.13 |
| 4.85 | 0.78 | 1.22 | 1.42 | 0.99 | 0.62 | 0.59 | 0.81 | 0.61 | 0.79 | 1.04 |
| 4.95 | 0.83 | 1.20 | 1.42 | 1.05 | 0.74 | 0.59 | 0.78 | 0.56 | 0.76 | 0.91 |
| 5.05 | 0.83 | 1.16 | 1.37 | 1.09 | 0.71 | 0.60 | 0.78 | 0.51 | 0.77 | 0.86 |
| 5.15 | 0.88 | 1.10 | 1.33 | 1.07 | 0.77 | 0.68 | 0.81 | 0.50 | 0.70 | 0.91 |
| 5.25 | 0.93 | 1.05 | 1.27 | 1.10 | 0.82 | 0.68 | 0.86 | 0.54 | 0.68 | 0.89 |
| 5.35 | 0.99 | 0.99 | 1.22 | 1.09 | 0.93 | 0.71 | 0.85 | 0.51 | 0.71 | 0.89 |
| 5.45 | 1.01 | 0.97 | 1.16 | 1.07 | 1.06 | 0.82 | 0.90 | 0.56 | 0.68 | 0.94 |
| 5.55 | 1.07 | 0.95 | 1.09 | 1.08 | 1.08 | 0.85 | 0.88 | 0.58 | 0.73 | 0.88 |
| 5.65 | 1.12 | 0.91 | 1.05 | 1.08 | 0.94 | 0.95 | 0.94 | 0.67 | 0.77 | 0.84 |
| 5.75 | 1.12 | 0.88 | 0.99 | 1.05 | 1.11 | 0.99 | 1.02 | 0.72 | 0.75 | 0.89 |
| 5.85 | 1.14 | 0.89 | 0.97 | 1.04 | 1.16 | 1.05 | 1.01 | 0.75 | 0.83 | 0.92 |
| 5.95 | 1.15 | 0.87 | 0.94 | 1.03 | 1.05 | 1.11 | 1.00 | 0.85 | 0.86 | 0.93 |

At 2380 K:

| r (Å) | O–O | O–Zn | O–Ce | O–Tl | Zn–Zn | Zn–Ce | Zn–Tl | Ce–Ce | Ce–Tl | Tl–Tl |
| --- | --- | --- | --- | --- | --- | --- | --- | --- | --- | --- |
| 1.55 | 0.01 | 0.02 | 0 | 0 | 0 | 0 | 0 | 0 | 0 | 0 |
| 1.65 | 0 | 0.57 | 0.01 | 0 | 0 | 0 | 0 | 0 | 0 | 0 |
| 1.75 | 0 | 2.78 | 0.15 | 0 | 0 | 0 | 0 | 0 | 0 | 0 |
| 1.85 | 0 | 4.91 | 0.92 | 0.02 | 0 | 0 | 0 | 0 | 0 | 0 |
| 1.95 | 0 | 5.06 | 2.48 | 0.16 | 0 | 0 | 0 | 0 | 0 | 0 |
| 2.05 | 0.01 | 3.76 | 4.21 | 0.48 | 0 | 0 | 0 | 0 | 0 | 0 |
| 2.15 | 0.03 | 2.55 | 4.71 | 0.92 | 0.01 | 0 | 0 | 0 | 0 | 0 |
| 2.25 | 0.08 | 1.65 | 4.46 | 1.12 | 0.14 | 0 | 0.01 | 0 | 0 | 0 |
| 2.35 | 0.23 | 1.10 | 3.63 | 1.35 | 0.28 | 0 | 0.06 | 0 | 0 | 0 |
| 2.45 | 0.49 | 0.81 | 2.60 | 1.27 | 0.50 | 0 | 0.12 | 0 | 0 | 0 |
| 2.55 | 0.83 | 0.65 | 1.87 | 1.24 | 0.99 | 0.02 | 0.23 | 0 | 0 | 0.04 |
| 2.65 | 1.19 | 0.58 | 1.40 | 1.15 | 1.25 | 0.09 | 0.37 | 0 | 0 | 0.20 |
| 2.75 | 1.57 | 0.50 | 1.02 | 1.06 | 1.75 | 0.30 | 0.56 | 0 | 0.02 | 0.40 |
| 2.85 | 1.73 | 0.49 | 0.77 | 0.98 | 2.03 | 0.69 | 0.63 | 0 | 0.03 | 0.65 |
| 2.95 | 1.85 | 0.50 | 0.60 | 0.90 | 2.17 | 1.14 | 0.88 | 0.02 | 0.09 | 1.04 |
| 3.05 | 1.89 | 0.52 | 0.50 | 0.77 | 2.18 | 1.59 | 1.09 | 0.05 | 0.22 | 1.50 |
| 3.15 | 1.86 | 0.54 | 0.43 | 0.80 | 1.97 | 1.92 | 1.17 | 0.21 | 0.39 | 1.75 |
| 3.25 | 1.74 | 0.55 | 0.43 | 0.75 | 2.13 | 2.28 | 1.42 | 0.59 | 0.62 | 1.92 |
| 3.35 | 1.64 | 0.58 | 0.42 | 0.74 | 1.96 | 2.28 | 1.35 | 1.08 | 0.92 | 1.98 |
| 3.45 | 1.51 | 0.71 | 0.42 | 0.74 | 1.79 | 2.41 | 1.48 | 1.73 | 1.07 | 2.10 |
| 3.55 | 1.39 | 0.73 | 0.46 | 0.74 | 1.69 | 2.25 | 1.23 | 2.28 | 1.28 | 2.02 |
| 3.65 | 1.23 | 0.81 | 0.48 | 0.73 | 1.49 | 2.22 | 1.22 | 2.66 | 1.37 | 2.12 |
| 3.75 | 1.15 | 0.88 | 0.52 | 0.74 | 1.27 | 2.06 | 1.38 | 2.67 | 1.47 | 1.89 |
| 3.85 | 1.04 | 0.91 | 0.61 | 0.76 | 1.02 | 1.82 | 1.15 | 2.60 | 1.42 | 1.70 |
| 3.95 | 0.98 | 0.99 | 0.69 | 0.75 | 0.94 | 1.61 | 1.02 | 2.49 | 1.43 | 1.78 |
| 4.05 | 0.92 | 1.13 | 0.75 | 0.79 | 0.81 | 1.37 | 1.06 | 2.20 | 1.33 | 1.63 |
| 4.15 | 0.90 | 1.14 | 0.87 | 0.79 | 0.70 | 1.16 | 1.08 | 2.08 | 1.32 | 1.59 |
| 4.25 | 0.87 | 1.24 | 0.98 | 0.79 | 0.67 | 1.03 | 0.96 | 1.75 | 1.23 | 1.49 |
| 4.35 | 0.87 | 1.26 | 1.05 | 0.84 | 0.65 | 0.87 | 0.82 | 1.47 | 1.18 | 1.52 |
| 4.45 | 0.84 | 1.31 | 1.19 | 0.82 | 0.63 | 0.78 | 0.87 | 1.22 | 1.06 | 1.38 |
| 4.55 | 0.83 | 1.35 | 1.24 | 0.86 | 0.61 | 0.68 | 0.82 | 1.06 | 0.97 | 1.14 |
| 4.65 | 0.78 | 1.32 | 1.33 | 0.93 | 0.70 | 0.67 | 0.76 | 0.85 | 0.95 | 1.11 |
| 4.75 | 0.82 | 1.28 | 1.34 | 0.95 | 0.69 | 0.58 | 0.70 | 0.74 | 0.88 | 1.13 |
| 4.85 | 0.81 | 1.26 | 1.41 | 0.94 | 0.72 | 0.64 | 0.74 | 0.64 | 0.77 | 0.97 |
| 4.95 | 0.83 | 1.23 | 1.38 | 1.01 | 0.74 | 0.60 | 0.75 | 0.60 | 0.80 | 1.10 |
| 5.05 | 0.83 | 1.20 | 1.35 | 1.07 | 0.85 | 0.64 | 0.74 | 0.55 | 0.74 | 0.98 |
| 5.15 | 0.89 | 1.17 | 1.33 | 1.08 | 0.84 | 0.66 | 0.74 | 0.60 | 0.78 | 0.98 |
| 5.25 | 0.94 | 1.09 | 1.25 | 1.08 | 0.94 | 0.72 | 0.76 | 0.52 | 0.71 | 0.93 |
| 5.35 | 0.96 | 1.04 | 1.22 | 1.10 | 0.99 | 0.75 | 0.76 | 0.57 | 0.71 | 0.95 |
| 5.45 | 1.01 | 1.01 | 1.18 | 1.09 | 0.96 | 0.81 | 0.77 | 0.57 | 0.73 | 0.92 |
| 5.55 | 1.05 | 0.97 | 1.11 | 1.05 | 1.14 | 0.87 | 0.85 | 0.62 | 0.72 | 0.91 |
| 5.65 | 1.10 | 0.96 | 1.07 | 1.05 | 1.00 | 0.95 | 0.86 | 0.70 | 0.73 | 0.94 |
| 5.75 | 1.11 | 0.91 | 0.99 | 1.06 | 1.18 | 0.98 | 0.84 | 0.70 | 0.78 | 0.94 |
| 5.85 | 1.14 | 0.90 | 0.95 | 1.01 | 1.17 | 1.10 | 0.94 | 0.80 | 0.82 | 0.86 |
| 5.95 | 1.13 | 0.86 | 0.93 | 1.03 | 1.14 | 1.19 | 0.91 | 0.85 | 0.85 | 0.99 |

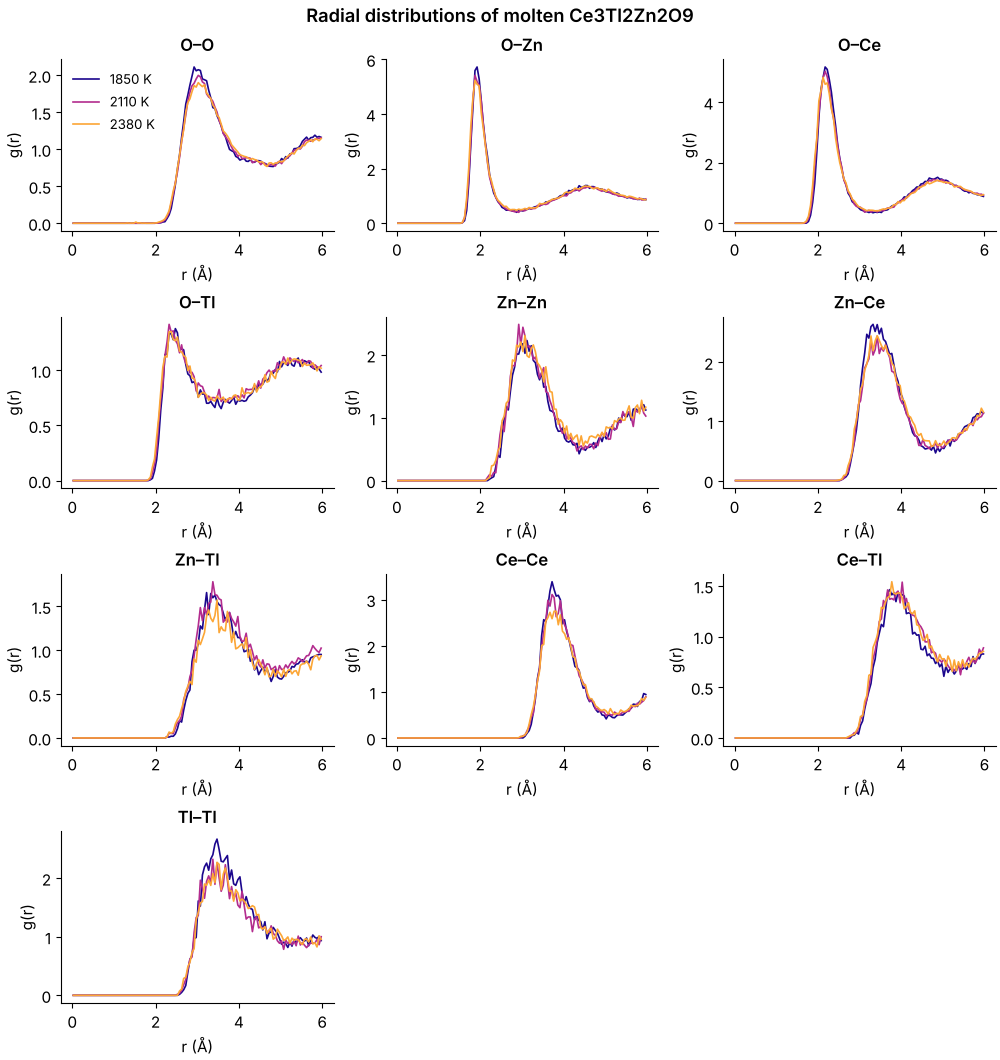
The radial distribution of each pair of elements in molten Ce3Tl2Zn2O9, at 1850, 2110 and 2380 K.

The number of neighbours is the integral of 4πr²ρ g(r) out to the minimum after the first peak, on the finer steps. A peak under 0.8 doesn't count, and a pair is left out unless g(r), smoothed, then falls to under 1 and under 0.6 of the peak within the range gathered.

| T (K) | Pair | Peak (Å) | Height | Minimum (Å) | Of the second round the first | Of the first round the second |
| --- | --- | --- | --- | --- | --- | --- |
| 1850 | O–O | 2.93 | 2.1 | 4.80 | 14.42 | 14.42 |
| 2110 | O–O | 3.03 | 2.0 | 4.80 | 13.83 | 13.83 |
| 2380 | O–O | 3.03 | 1.9 | 4.70 | 12.82 | 12.82 |
| 1850 | O–Zn | 1.93 | 5.7 | 2.90 | 0.94 | 4.25 |
| 2110 | O–Zn | 1.88 | 5.4 | 2.90 | 0.91 | 4.08 |
| 2380 | O–Zn | 1.88 | 5.2 | 2.90 | 0.90 | 4.04 |
| 1850 | O–Ce | 2.18 | 5.2 | 3.35 | 2.21 | 6.62 |
| 2110 | O–Ce | 2.18 | 5.0 | 3.35 | 2.13 | 6.38 |
| 2380 | O–Ce | 2.12 | 4.8 | 3.40 | 2.10 | 6.31 |
| 1850 | O–Tl | 2.48 | 1.4 | 3.60 | 0.99 | 4.47 |
| 2110 | O–Tl | 2.33 | 1.4 | 3.70 | 1.09 | 4.90 |
| 2380 | O–Tl | 2.38 | 1.4 | 3.70 | 1.05 | 4.71 |
| 1850 | Zn–Zn | 3.12 | 2.2 | 4.50 | 2.56 | 2.56 |
| 2110 | Zn–Zn | 2.93 | 2.5 | 4.40 | 2.54 | 2.54 |
| 2380 | Zn–Zn | 3.08 | 2.3 | 4.50 | 2.69 | 2.69 |
| 1850 | Zn–Ce | 3.33 | 2.6 | 4.85 | 5.42 | 3.61 |
| 2110 | Zn–Ce | 3.43 | 2.4 | 4.70 | 4.69 | 3.13 |
| 2380 | Zn–Ce | 3.43 | 2.5 | 4.80 | 5.00 | 3.34 |
| 1850 | Zn–Tl | 3.33 | 1.6 | 5.05 | 3.24 | 3.24 |
| 2110 | Zn–Tl | 3.38 | 1.8 | 4.95 | 3.20 | 3.20 |
| 2380 | Zn–Tl | 3.48 | 1.6 | 4.80 | 2.57 | 2.57 |
| 1850 | Ce–Ce | 3.73 | 3.4 | 5.20 | 6.69 | 6.69 |
| 2110 | Ce–Ce | 3.73 | 3.1 | 5.15 | 6.36 | 6.36 |
| 2380 | Ce–Ce | 3.78 | 2.7 | 5.30 | 6.27 | 6.27 |
| 1850 | Ce–Tl | 3.73 | 1.5 | 5.25 | 3.18 | 4.77 |
| 2110 | Ce–Tl | 4.03 | 1.5 | 5.30 | 3.38 | 5.07 |
| 2380 | Ce–Tl | 3.78 | 1.5 | 5.35 | 3.40 | 5.10 |
| 1850 | Tl–Tl | 3.48 | 2.7 | 5.20 | 5.23 | 5.23 |
| 2110 | Tl–Tl | 3.38 | 2.3 | 5.65 | 5.59 | 5.59 |
| 2380 | Tl–Tl | 3.48 | 2.3 | 5.85 | 6.15 | 6.15 |

## Diffusion

The mean squared displacement of O, in Å²:

| Time (ps) | 1850 K | 2110 K | 2380 K |
| --- | --- | --- | --- |
| 0.1 | 0.55 | 0.69 | 0.84 |
| 0.2 | 0.84 | 1.13 | 1.42 |
| 0.3 | 1.09 | 1.53 | 1.96 |
| 0.4 | 1.32 | 1.89 | 2.48 |
| 0.7 | 1.93 | 2.92 | 3.99 |
| 1.2 | 2.85 | 4.54 | 6.42 |
| 1.9 | 4.11 | 6.75 | 9.74 |
| 3.1 | 6.24 | 10.46 | 15.36 |
| 5.0 | 9.59 | 16.34 | 23.93 |
| 7.5 | 13.80 | 23.84 | 34.69 |
| 10.0 | 18.03 | 31.24 | 45.78 |
| 12.5 | 22.20 | 38.39 | 56.37 |
| 15.0 | 26.58 | 45.64 | 67.18 |
| 17.5 | 30.54 | 52.84 | 78.03 |
| 20.0 | 34.91 | 60.63 | 88.98 |

The mean squared displacement of Zn, in Å²:

| Time (ps) | 1850 K | 2110 K | 2380 K |
| --- | --- | --- | --- |
| 0.1 | 0.38 | 0.46 | 0.52 |
| 0.2 | 0.72 | 0.93 | 1.10 |
| 0.3 | 0.93 | 1.27 | 1.55 |
| 0.4 | 1.11 | 1.57 | 1.97 |
| 0.7 | 1.62 | 2.42 | 3.19 |
| 1.2 | 2.35 | 3.67 | 5.09 |
| 1.9 | 3.29 | 5.42 | 7.63 |
| 3.1 | 4.89 | 8.33 | 11.99 |
| 5.0 | 7.59 | 12.89 | 18.70 |
| 7.5 | 10.98 | 18.79 | 27.50 |
| 10.0 | 14.19 | 24.89 | 35.70 |
| 12.5 | 17.40 | 30.53 | 44.67 |
| 15.0 | 20.46 | 36.78 | 53.44 |
| 17.5 | 24.47 | 42.42 | 60.74 |
| 20.0 | 28.52 | 49.29 | 70.72 |

The mean squared displacement of Ce, in Å²:

| Time (ps) | 1850 K | 2110 K | 2380 K |
| --- | --- | --- | --- |
| 0.1 | 0.19 | 0.23 | 0.26 |
| 0.2 | 0.38 | 0.49 | 0.58 |
| 0.3 | 0.50 | 0.69 | 0.85 |
| 0.4 | 0.60 | 0.86 | 1.10 |
| 0.7 | 0.86 | 1.31 | 1.79 |
| 1.2 | 1.24 | 1.97 | 2.87 |
| 1.9 | 1.75 | 2.84 | 4.34 |
| 3.1 | 2.66 | 4.26 | 6.86 |
| 5.0 | 4.14 | 6.52 | 10.78 |
| 7.5 | 6.12 | 9.63 | 15.84 |
| 10.0 | 8.21 | 12.77 | 20.46 |
| 12.5 | 10.27 | 15.81 | 25.43 |
| 15.0 | 12.35 | 19.33 | 29.33 |
| 17.5 | 13.87 | 22.82 | 34.18 |
| 20.0 | 15.98 | 26.54 | 39.50 |

The mean squared displacement of Tl, in Å²:

| Time (ps) | 1850 K | 2110 K | 2380 K |
| --- | --- | --- | --- |
| 0.1 | 0.20 | 0.23 | 0.26 |
| 0.2 | 0.63 | 0.77 | 0.85 |
| 0.3 | 1.12 | 1.38 | 1.54 |
| 0.4 | 1.55 | 1.96 | 2.23 |
| 0.7 | 2.56 | 3.42 | 4.10 |
| 1.2 | 3.90 | 5.48 | 6.91 |
| 1.9 | 5.62 | 8.12 | 10.67 |
| 3.1 | 8.26 | 12.50 | 16.98 |
| 5.0 | 12.37 | 18.96 | 26.09 |
| 7.5 | 17.47 | 27.01 | 37.37 |
| 10.0 | 22.91 | 34.83 | 48.14 |
| 12.5 | 28.16 | 42.47 | 58.76 |
| 15.0 | 33.73 | 49.90 | 68.98 |
| 17.5 | 39.35 | 56.99 | 76.71 |
| 20.0 | 45.65 | 65.97 | 85.10 |

D is a sixth of the slope between a tenth and four tenths of the run, with an error from resampling the atoms. The table has it in 10⁻⁵ cm²/s, which is a tenth of an Å²/ps.

| Element | 1850 K | 2110 K | 2380 K |
| --- | --- | --- | --- |
| O | 2.81 ± 0.14 | 4.89 ± 0.26 | 7.22 ± 0.39 |
| Zn | 2.29 ± 0.23 | 4.01 ± 0.38 | 5.72 ± 0.77 |
| Ce | 1.31 ± 0.15 | 2.21 ± 0.18 | 3.14 ± 0.27 |
| Tl | 3.68 ± 0.48 | 5.14 ± 0.62 | 6.58 ± 0.81 |

## Ionic conductivity

If the ions moved independently with their nominal charges, σ would be Σ N q² D / (V kT), which is 16.02 S/cm when q is in e, D in Å²/ps, V in Å³ and kT in eV. At 1850 K that is 16.02 × (144 × 2² × 0.2809 + 32 × 2² × 0.2286 + 48 × 4² × 0.1314 + 32 × 1² × 0.3676)/(4560 × 0.1594) = 6.69 S/cm. Ions that are bound in a complex move together and carry less. So the second value uses the growth of the squared total dipole, Σ q r, between 1 and 3 ps, in the place of 6 t Σ N q² D. Its error is from five blocks.

| T (K) | Independent (S/cm) | Dipole's growth over 6 t V (e²/Å ps) | Together (S/cm) |
| --- | --- | --- | --- |
| 1850 | 6.69 ± 0.31 | 7.04e-2 ± 1.19e-2 | 7.08 ± 1.19 |
| 2110 | 9.68 ± 0.39 | 9.48e-2 ± 2.87e-2 | 8.35 ± 2.53 |
| 2380 | 12.03 ± 0.52 | 1.04e-1 ± 1.96e-2 | 8.16 ± 1.53 |

## Viscosity

The viscosity is V/kT times the integral of a shear stress's correlation with itself. Five independent shear stresses were followed, each in two halves of the run, and the error is the standard error of those ten. The table has the integral in mPa s against its upper limit.

| Limit (ps) | 1850 K | 2110 K | 2380 K |
| --- | --- | --- | --- |
| 0.2 | 2.88 ± 0.20 | 2.62 ± 0.11 | 1.99 ± 0.10 |
| 0.4 | 3.66 ± 0.39 | 3.27 ± 0.16 | 2.22 ± 0.09 |
| 0.6 | 4.23 ± 0.53 | 3.94 ± 0.20 | 2.27 ± 0.12 |
| 0.8 | 4.61 ± 0.60 | 4.22 ± 0.22 | 2.28 ± 0.15 |
| 1.0 | 4.83 ± 0.64 | 4.44 ± 0.27 | 2.45 ± 0.21 |
| 1.2 | 4.98 ± 0.69 | 4.57 ± 0.27 | 2.77 ± 0.24 |
| 1.4 | 5.08 ± 0.77 | 4.49 ± 0.33 | 2.79 ± 0.24 |
| 1.6 | 5.24 ± 0.88 | 4.51 ± 0.42 | 2.76 ± 0.30 |
| 1.8 | 5.29 ± 0.98 | 4.51 ± 0.51 | 2.84 ± 0.37 |
| 2.0 | 5.34 ± 1.03 | 4.69 ± 0.59 | 2.98 ± 0.43 |
| 2.2 | 5.44 ± 1.10 | 4.81 ± 0.63 | 3.09 ± 0.51 |
| 2.4 | 5.50 ± 1.15 | 5.04 ± 0.69 | 3.27 ± 0.58 |
| 2.6 | 5.79 ± 1.22 | 5.20 ± 0.81 | 3.44 ± 0.67 |
| 2.8 | 5.96 ± 1.29 | 5.34 ± 0.87 | 3.58 ± 0.76 |
| 3.0 | 6.04 ± 1.33 | 5.50 ± 0.97 | 3.63 ± 0.79 |
| 3.2 | 6.07 ± 1.34 | 5.58 ± 1.11 | 3.62 ± 0.82 |
| 3.4 | 6.19 ± 1.35 | 5.57 ± 1.25 | 3.46 ± 0.85 |
| 3.6 | 6.17 ± 1.39 | 5.43 ± 1.38 | 3.38 ± 0.88 |
| 3.8 | 6.11 ± 1.42 | 5.35 ± 1.43 | 3.52 ± 0.88 |
| 4.0 | 6.11 ± 1.46 | 5.39 ± 1.44 | 3.57 ± 0.93 |

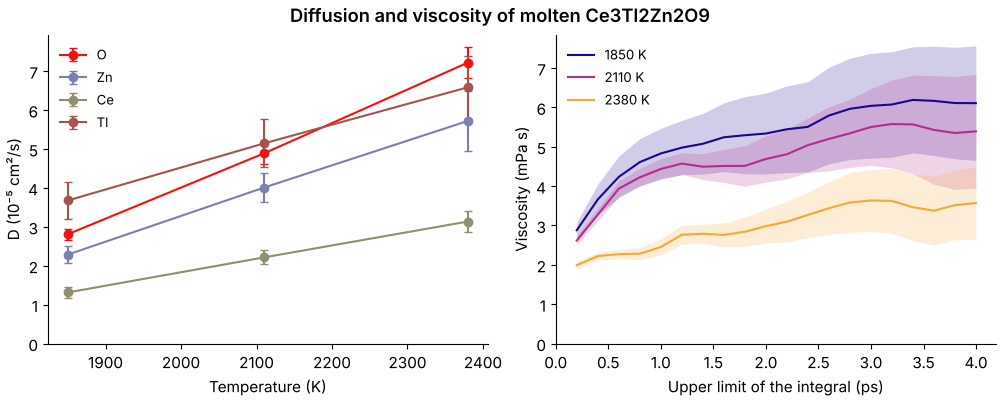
Each element's diffusion coefficient in molten Ce3Tl2Zn2O9 against temperature (left), and the Green–Kubo integral of its shear stress with its standard error (right). Its noise grows with the limit, so a viscosity is read from the first stretch that rises by under 15%, if there is one, and leaves out any later drift.

Noise grows with the limit, so the value taken is the mean over the first stretch, from 0.6, 1, 1.4 or 2 ps to twice that, in which the integral rises by under 15%. Half that stretch's change is added to its error in quadrature. Failing such a stretch the last is used, and gives only a lower limit if the rise is larger than the error. At 1850 K it is 5.13 ± 0.87 mPa s, from 1 to 2 ps. At 2110 K it is 4.54 ± 0.42 mPa s, from 1 to 2 ps. At 2380 K it is 3.41 ± 0.79 mPa s, from 2 to 4 ps.
